# The statistical mechanics of Cs6SrCaEuHg2PbCl18 (part 2 of 2)

The nominal charges in Cs6SrCaEuHg2PbCl18 are Cs +1, Sr +2, Ca +2, Eu +2, Hg +2, Pb +2 and Cl -1. This works out the orderings within each of its polymorphs, which polymorph is lowest at each temperature, and whether it would split into other compounds. These energies come from a learned interatomic potential, not from DFT, and are for static structures at zero pressure. Heights are in meV per atom above the lowest state that the search found. A structure is given by its space group, its conventional cell in Å and degrees, and one atom of each site, with its Wyckoff position and fractional coordinates. Wave vectors and meshes refer to the primitive cell that was calculated, which isn't always the one printed. An atom's neighbours are those within 1.2 times the distance of its nearest, with each distance scaled by the two atoms' covalent radii, and any within the sum of those radii.

## Framework F4

Framework F4 was taken from state S2383. In its cell of 60 atoms, Ca, Sr, Eu, Hg and Pb share sites, which gives 1247400 arrangements. With the shared sites taken as alike it has space group Pmma, and 16 symmetry operations map the cell on itself. 1748 distinct ones were relaxed. A lattice cluster expansion proposed most of them, by importance sampling, but every energy is the potential's own.

At 300 K, kT = 0.02585 eV. For F4, the 10 largest terms g exp(−ΔE/kT), with ΔE in eV for the cell of 60 atoms above its lowest ordering, and g the number of arrangements that an ordering stands for:
8 × exp(−0.0064/0.02585) = 6.241
8 × exp(−0.0077/0.02585) = 5.944
201.5 × exp(−0.0973/0.02585) = 4.671
8 × exp(−0.0151/0.02585) = 4.468
8 × exp(−0.0154/0.02585) = 4.406
4 × exp(−0.0000/0.02585) = 4
4 × exp(−0.0010/0.02585) = 3.845
118.6 × exp(−0.1011/0.02585) = 2.375
539.9 × exp(−0.1584/0.02585) = 1.178
8 × exp(−0.0500/0.02585) = 1.155
The other 1738 orderings add 15.59.
Z = 53.87, so F = −kT ln Z = -0.1031 eV for the cell, or -1.72 meV/atom. The mean ΔE is 0.0675 eV, so S = ln Z + ⟨ΔE⟩/kT = 3.987 + 2.611 = 6.598 k for the cell, against ln 1247400 = 14.036 k for a random arrangement.

At 900 K, kT = 0.07756 eV. For F4, the 10 largest terms g exp(−ΔE/kT), with ΔE in eV for the cell of 60 atoms above its lowest ordering, and g the number of arrangements that an ordering stands for:
539.9 × exp(−0.1584/0.07756) = 70.03
451.4 × exp(−0.1552/0.07756) = 61.01
883.6 × exp(−0.2093/0.07756) = 59.48
201.5 × exp(−0.0973/0.07756) = 57.45
888.5 × exp(−0.2183/0.07756) = 53.26
852.9 × exp(−0.2266/0.07756) = 45.94
616.5 × exp(−0.2113/0.07756) = 40.45
348.6 × exp(−0.1677/0.07756) = 40.11
1118 × exp(−0.2585/0.07756) = 39.88
463.1 × exp(−0.1928/0.07756) = 38.57
The other 1738 orderings add 3977.
Z = 4483, so F = −kT ln Z = -0.6521 eV for the cell, or -10.87 meV/atom. The mean ΔE is 0.3153 eV, so S = ln Z + ⟨ΔE⟩/kT = 8.408 + 4.066 = 12.474 k for the cell, against ln 1247400 = 14.036 k for a random arrangement.

The lowest ordering of F4:
P1; a 10.743, b 12.223, c 17.053, α 82.1, β 71.6, γ 64.0
Cs 0.652 0.026 0.662
Cs 0.820 0.021 0.337
Cs 0.592 0.478 0.336
Cs 0.428 0.477 0.660
Cs 0.993 0.020 0.000
Cs 0.764 0.478 0.001
Cs 0.160 0.025 0.659
Cs 0.322 0.020 0.335
Cs 0.093 0.477 0.337
Cs 0.935 0.475 0.662
Cs 0.485 0.021 0.000
Cs 0.257 0.478 0.000
Sr 0.124 0.751 0.499
Sr 0.627 0.749 0.499
Ca 0.541 0.249 0.169
Ca 0.041 0.249 0.169
Eu 0.292 0.748 0.166
Eu 0.792 0.749 0.167
Hg 0.208 0.250 0.833
Hg 0.375 0.250 0.500
Hg 0.708 0.251 0.833
Hg 0.875 0.250 0.499
Pb 0.958 0.751 0.832
Pb 0.459 0.750 0.832
Cl 0.624 0.250 0.497
Cl 0.400 0.749 0.450
Cl 0.517 0.748 0.217
Cl 0.184 0.749 0.884
Cl 0.434 0.253 0.830
Cl 0.791 0.247 0.169
Cl 0.623 0.249 0.002
Cl 0.336 0.995 0.832
Cl 0.078 0.506 0.831
Cl 0.294 0.250 0.660
Cl 0.255 0.490 0.499
Cl 0.131 0.750 0.333
Cl 0.457 0.250 0.336
Cl 0.660 0.006 0.169
Cl 0.420 0.492 0.168
Cl 0.496 0.010 0.498
Cl 0.118 0.752 0.666
Cl 0.452 0.747 0.999
Cl 0.128 0.250 0.497
Cl 0.849 0.750 0.552
Cl 0.068 0.750 0.113
Cl 0.734 0.752 0.780
Cl 0.983 0.249 0.831
Cl 0.290 0.250 0.169
Cl 0.123 0.250 0.002
Cl 0.817 0.034 0.828
Cl 0.603 0.467 0.830
Cl 0.795 0.251 0.658
Cl 0.758 0.489 0.497
Cl 0.787 0.748 0.333
Cl 0.956 0.249 0.337
Cl 0.165 0.006 0.167
Cl 0.919 0.492 0.167
Cl 0.995 0.011 0.497
Cl 0.464 0.750 0.666
Cl 0.798 0.752 0.999
Cs has 10 Cl at 3.50–3.90 Å; Sr has 6 Cl at 2.81–2.86 Å; Ca has 6 Cl at 2.67–2.72 Å; Eu has 6 Cl at 2.81–2.83 Å; Hg has 4 or 6 Cl at 2.38–2.82 Å; Pb has 6 Cl at 2.69–3.11 Å.
Volume 31.84 Å³/atom. Energy +1.2 meV/atom.

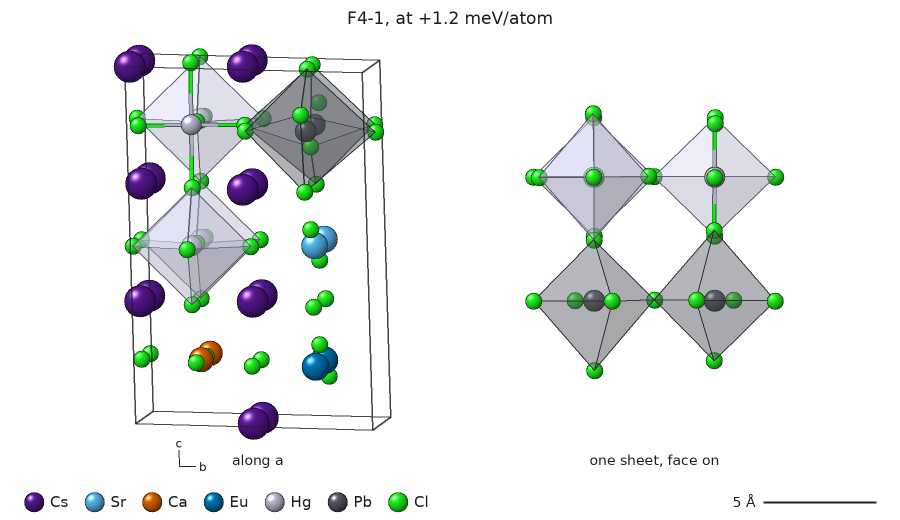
F4-1, at +1.2 meV/atom, seen along a (left) and as one sheet, face on (right), with its conventional cell outlined. Polyhedra are drawn round Hg and Pb where four to nine neighbours enclose it, and the bonds of Cs, Sr, Ca and Eu are left out.

The special quasirandom structure of F4, relaxed:
P1; a 10.941, b 12.213, c 17.027, α 81.9, β 71.4, γ 63.6
Cs 0.341 0.986 0.334
Cs 0.160 0.983 0.663
Cs 0.398 0.503 0.663
Cs 0.565 0.518 0.334
Cs 0.984 0.985 0.004
Cs 0.233 0.523 0.016
Cs 0.835 0.994 0.326
Cs 0.702 0.992 0.660
Cs 0.934 0.495 0.662
Cs 0.093 0.511 0.334
Cs 0.509 0.984 0.010
Cs 0.742 0.509 0.012
Sr 0.867 0.257 0.501
Sr 0.457 0.753 0.833
Ca 0.960 0.745 0.832
Ca 0.793 0.748 0.166
Eu 0.209 0.245 0.837
Eu 0.049 0.245 0.165
Hg 0.365 0.251 0.507
Hg 0.543 0.244 0.171
Hg 0.293 0.749 0.167
Hg 0.122 0.756 0.501
Pb 0.701 0.254 0.836
Pb 0.619 0.762 0.503
Cl 0.369 0.745 0.505
Cl 0.602 0.247 0.533
Cl 0.484 0.242 0.787
Cl 0.822 0.238 0.126
Cl 0.543 0.750 0.172
Cl 0.206 0.743 0.829
Cl 0.875 0.745 0.999
Cl 0.181 0.974 0.171
Cl 0.394 0.527 0.182
Cl 0.203 0.747 0.348
Cl 0.265 0.476 0.498
Cl 0.242 0.227 0.666
Cl 0.051 0.740 0.658
Cl 0.841 0.991 0.834
Cl 0.082 0.502 0.825
Cl 0.004 0.999 0.501
Cl 0.516 0.262 0.314
Cl 0.207 0.260 0.001
Cl 0.885 0.741 0.505
Cl 0.137 0.258 0.467
Cl 0.930 0.259 0.875
Cl 0.272 0.245 0.212
Cl 0.035 0.757 0.168
Cl 0.717 0.752 0.827
Cl 0.399 0.716 0.004
Cl 0.666 0.992 0.168
Cl 0.919 0.502 0.162
Cl 0.723 0.732 0.332
Cl 0.724 0.514 0.530
Cl 0.850 0.233 0.674
Cl 0.505 0.835 0.668
Cl 0.299 0.998 0.880
Cl 0.598 0.502 0.797
Cl 0.499 0.031 0.472
Cl 0.887 0.258 0.333
Cl 0.556 0.266 0.026
Cs has 8 to 11 Cl at 3.38–4.19 Å (uncounted ones from 4.17); Sr has 6 Cl at 2.79–2.87 Å; Ca has 6 Cl at 2.65–2.80 Å; Eu has 6 Cl at 2.79–2.96 Å; Hg has 4 or 5 Cl at 2.38–2.81 Å (uncounted ones from 2.87); Pb has 6 Cl at 2.70–3.11 Å.
Volume 32.17 Å³/atom. Energy +10.3 meV/atom.

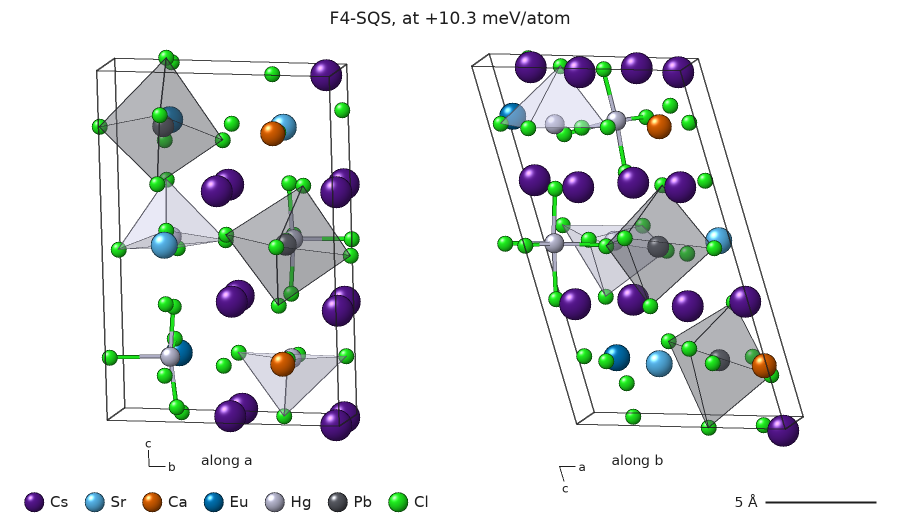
F4-SQS, at +10.3 meV/atom, seen along a (left) and along b (right), with its conventional cell outlined. Polyhedra are drawn round Hg and Pb where four to nine neighbours enclose it, and the bonds of Cs, Sr, Ca and Eu are left out.

## Competing phases

647 phases of these elements were relaxed in the same potential. They are known or predicted structures, some with an element swapped. The lowest mixture of them with the composition Cs6SrCaEuHg2PbCl18, by shares of the atoms, with formation energies in eV per atom:
0.3333 of Cs3EuCl6 (C2/c), -2.3159
0.0667 of HgCl (I4/mmm), -0.6047
0.1667 of CsHgCl3 (P32), -1.3462
0.1333 of CsPb2Cl5 (I4/mcm), -1.4350
0.1667 of CsCaCl3 (I4/mcm), -2.5561
0.1333 of CsSr2Cl5 (P21/c), -2.6698
The mixture's formation energy is -2.0100 and that of the lowest state of Cs6SrCaEuHg2PbCl18 is -1.9847 eV per atom, so the crystal lies 25.3 meV/atom above the mixture at 0 K, without zero-point energy. At 0 K in this potential, Cs6SrCaEuHg2PbCl18 is unstable against decomposition into Cs3EuCl6, HgCl, CsHgCl3, CsPb2Cl5, CsCaCl3 and CsSr2Cl5. A competing phase that the list lacks would raise that height.

Other phases, with the space group that each started in, its formation energy in eV per atom and its height in meV per atom above that mixture's plane, which isn't unique, as the mixture has fewer phases than elements:
Cs3HgCl5 (I4/mcm) -1.739, 0
Cs2HgCl4 (P21/c) -1.598, 0
Cs3HgCl5 (Pnma) -1.738, 0
CsCaCl3 (P4mm) -2.555, +1
CsCaCl3 (Pm-3m) -2.555, +1
Cs2HgCl4 (P21/c) -1.598, +1
Cs4Ca3Cl10 (I4/mmm) -2.516, +2
Cs3Ca2Cl7 (I4/mmm) -2.499, +2
CsHgCl3 (P21/c) -1.343, +3
Cs2HgCl4 (Pnma) -1.595, +3
Cs2HgCl4 (P212121) -1.595, +3
Cs4PbCl6 (R-3c) -1.936, +4
Cs2CaCl4 (I4/mmm) -2.456, +6
CsPbCl3 (Pnma) -1.587, +7
Cs3Hg2Cl7 (I4/mmm) -1.486, +7
Cs4HgCl6 (R-3c) -1.819, +9
Cs4CaCl6 (R-3c) -2.367, +10
Cs4Hg3Cl10 (I4/mmm) -1.440, +10
CsPbCl3 (Amm2) -1.583, +11
CsPbCl3 (P4/mbm) -1.583, +11
CsSrCl3 (Pnma) -2.570, +12
Cs2EuCl5 (Pnma) -2.325, +12
CsSrCl3 (R3c) -2.567, +15
CsSrCl3 (P4/mbm) -2.566, +16
Cs4SrCl6 (R-3c) -2.373, +17
CsHg2Cl5 (P21/m) -1.109, +17
CsSrCl3 (Cmcm) -2.562, +19
CsHgCl3 (Pm-3m) -1.326, +20
Cs4HgCl6 (P4/mnc) -1.807, +21
SrCl2 (Fm-3m) -2.795, +22
Cs2EuCl5 (Pnma) -2.315, +23
CsCl (Pm-3m) -2.205, +24
CsSr2Cl5 (Immm) -2.645, +25
Cs4Pb3Cl10 (I4/mmm) -1.643, +26
Cs3Pb2Cl7 (I4/mmm) -1.674, +26
CsPbCl3 (Pm-3m) -1.566, +28
SrCl2 (Pnma) -2.788, +29
SrCl2 (P4/n) -2.788, +29
PbCl2 (Pnma) -1.141, +30
Cs2PbCl4 (I4/mmm) -1.743, +32
Sr4PbCl10 (I4/m) -2.455, +32
Cs4Sr3Cl10 (I4/mmm) -2.507, +33
Cs3Sr2Cl7 (I4/mmm) -2.490, +33
CsCl (Fm-3m) -2.195, +34
Cs6PbCl8 (R-3) -1.982, +36
SrCl2 (Pbca) -2.780, +36
Cs2SrCl4 (I4/mmm) -2.442, +38
Cs6SrCl8 (R-3) -2.306, +40
CsHg5Cl11 (C2/m) -0.890, +41
Cs6CaCl8 (R-3) -2.296, +42
SrPbCl4 (I41/amd) -1.948, +45
Cs3Eu2Cl9 (R-3c) -2.307, +46
PbCl2 (Pnma) -1.122, +48
Cs6HgCl8 (R-3) -1.886, +49
Sr4CaCl10 (Immm) -2.759, +49
Sr4EuCl10 (R-3m) -2.784, +51
Sr4EuCl10 (I4/mmm) -2.784, +51
CsHg2Cl4 (P1) -1.081, +53
Cs4EuCl6 (R-3c) -2.360, +54
CsHg3Cl7 (C2/m) -0.970, +55
Sr3CaCl8 (I4/mmm) -2.750, +56
Cs2Hg3Cl8 (Cm) -1.153, +57
CsPb3Cl7 (C2/m) -1.302, +61
Cs2Sr3Cl8 (C2/m) -2.574, +62
Cs2Pb3Cl8 (C2/m) -1.434, +62
SrHgCl4 (I41/a) -1.724, +63
HgCl2 (Pnma) -0.690, +68
Cs2Ca3Cl8 (C2/m) -2.538, +68
CsHgCl2 (I4mm) -1.344, +72
HgCl2 (Cmc21) -0.682, +76
CsEu2Cl7 (Pnma) -2.327, +76
Hg3Cl5 (P-1) -0.643, +76
Cs3EuCl6 (Fm-3m) -2.228, +88
CsPb5Cl11 (C2/m) -1.202, +92
Cs3Hg2Cl6 (I4/mmm) -1.438, +95
CsEuCl3 (Pnma) -2.541, +95
SrEuCl4 (P4/mmm) -2.767, +95
Cs2EuCl4 (I4/mmm) -2.423, +96
CsEuCl3 (I4/mcm) -2.539, +97
CsEuCl3 (P4/mbm) -2.538, +98
Sr2CaCl6 (P42/mnm) -2.704, +98
Sr2PbCl6 (P42/mnm) -2.170, +98
Cs3Eu2Cl7 (I4/mmm) -2.467, +101
SrCa2Cl6 (P-31m) -2.686, +102
PbCl2 (P42/mnm) -1.068, +103
Sr8Eu7Cl34 (I4/m) -2.609, +103
Cs3Pb4Cl12 (Im-3) -1.395, +104
SrCaCl4 (Cmmm) -2.690, +105
CaCl2 (Pbca) -2.667, +107
CaCl2 (Pbcn) -2.667, +108
SrPb2Cl6 (Pnnm) -1.609, +110
CaCl2 (Pnnm) -2.664, +110
CaCl2 (P42/mnm) -2.663, +111
Hg3Cl2 (Fdd2) -0.402, +111
Hg2Cl (C2/m) -0.340, +112
CaPb2Cl6 (P42/mnm) -1.593, +112
HgPb2Cl6 (Pnnm) -0.918, +114
Ca2PbCl6 (P-31m) -2.125, +115
CsEuCl3 (Pm-3m) -2.520, +116
CaPbCl4 (Cmmm) -1.854, +119
Cs3Eu4Cl12 (Im-3) -2.474, +122
Sr3Pb5Cl16 (Cm) -1.665, +123
HgCl2 (R-3m) -0.634, +123
SrPb5Cl12 (C2/m) -1.321, +124
Ca3PbCl8 (R-3m) -2.245, +128
Ca3Pb5Cl16 (Cm) -1.642, +130
SrCaCl4 (P2/m) -2.660, +135
Ca5PbCl12 (C2/m) -2.369, +138
HgPb4Cl8 (C2/m) -0.950, +141
Hg (P-1) 0.000, +146
EuCl3 (Pm) -2.299, +147
Hg (I4/mmm) 0.004, +150
Hg (P6/mmm) 0.006, +152
EuCl2 (Pnma) -2.755, +152
CsEu2Cl6 (P-31m) -2.398, +153
Eu6Cl13 (C2/c) -2.656, +154
EuCl2 (P4/n) -2.752, +155
Ca4HgCl8 (C2/m) -2.417, +155
Hg (R-3m) 0.011, +157
EuCl2 (Fm-3m) -2.748, +159
Sr6Cl13 (C2/c) -2.565, +160
Eu2Cl5 (C2/c) -2.483, +160
Cs2PbCl6 (Fm-3m) -1.456, +162
EuCl3 (Cmcm) -2.284, +162
Cs3Pb2Cl9 (P-3m1) -1.444, +164
Cs3PbCl6 (P21/c) -1.629, +166
Hg3Cl (R-3m) -0.209, +166
EuCl2 (Pbca) -2.740, +168
Hg5Cl (C2/m) -0.128, +170
Hg8Cl (I4/mmm) -0.073, +175
CaEuCl4 (Cmmm) -2.663, +178
Cs3PbCl7 (P4/mbm) -1.550, +178
Hg7Cl (I4/mmm) -0.067, +194
EuCl3 (C2/m) -2.230, +216
Ca6Cl13 (C2/c) -2.465, +219
Hg2Cl5 (C2/c) -0.568, +234
Hg15Pb (P-6m2) 0.012, +236
Hg11Pb (P6/mmm) 0.015, +264
Cs2Hg27 (Im-3) -0.098, +272
Hg8Pb (I4/mmm) 0.009, +292
CsHg13 (Fm-3c) -0.081, +296
CsHg11 (Pm-3m) -0.118, +298
Cs2EuCl6 (P-3m1) -1.892, +304
Hg17Pb2 (R-3m) 0.029, +305
Hg7Pb (Fm-3m) 0.011, +311
HgCl3 (C2) -0.490, +344
Hg5Pb (Pmmn) 0.005, +357
Cs2Hg17 (R-3m) -0.128, +360
CsHg8 (I4/mmm) -0.141, +366
Cs6Cl5 (C2/m) -1.967, +368
EuHg17 (Cmmm) -0.130, +374
Hg13Pb3 (Amm2) 0.008, +386
CsCl2 (C2/m) -1.447, +394
Hg6Pb (P4/mmm) 0.072, +395
Hg4Pb (Immm) 0.005, +398
SrHg15 (Cm) -0.132, +400
Cs3Hg20 (Pm-3n) -0.167, +402
EuCl4 (C2/m) -1.762, +408
CaHg15 (P-6m2) -0.109, +415
CsHg8 (I4/mmm) -0.086, +421
EuHg15 (P-6m2) -0.124, +425
Hg7Pb2 (P-31m) 0.011, +432
Cs2Hg16Pb (R3m) -0.120, +432
Cs5Cl4 (I4/m) -1.919, +439
CsHg6 (Pnma) -0.170, +440
SrHg11 (Pm-3m) -0.203, +458
Hg3Pb (R-3m) 0.005, +461
CaHg12 (Im-3) -0.141, +471
CsHg7 (P-6m2) -0.078, +474
EuHg11 (Pm-3m) -0.208, +475
SrHg11 (Cmmm) -0.185, +475
Hg3Pb (P63/mmc) 0.025, +480
HgCl4 (C2/m) -0.397, +482
EuHg12 (Im-3) -0.156, +486
CaHg11 (Pm-3m) -0.151, +499
SrHg11 (I41/amd) -0.160, +500
Hg8Pb3 (P-1) 0.020, +503
Cs2Hg13 (R-3m) -0.072, +507
CsHg5 (P6/mmm) -0.177, +510
CsHg5 (P6/mmm) -0.174, +513
CaCl4 (C2/m) -1.575, +515
Hg5Pb2 (R-3m) 0.021, +521
PbCl4 (C2/c) -0.597, +531
Hg7Pb3 (P-1) 0.017, +534
SrCl4 (P-1) -1.581, +535
Cs4Cl3 (R-3m) -1.859, +536
CsCl3 (Pnma) -1.107, +540
Cs7Hg31 (P-6m2) -0.185, +559
Hg2Pb (Cm) 0.013, +572
SrHg8 (Pnma) -0.256, +576
CsHg4 (I4/mmm) -0.216, +579
Sr2Hg17 (R-3m) -0.216, +580
SrHg8 (I4/mmm) -0.242, +590
CaHg8 (I4/mmm) -0.222, +596
Cs5Hg19 (I4/m) -0.225, +597
EuHg8 (I4/mmm) -0.257, +606
Ca2Hg17 (R-3m) -0.175, +608
Cs3Hg13 (Amm2) -0.146, +609
Hg5Pb3 (P4/mmm) 0.004, +614
Cs3Hg11 (Immm) -0.217, +625
Hg3Pb2 (R-3m) 0.002, +643
Cs2Hg7 (P-3m1) -0.224, +644
SrHg7 (I4/mmm) -0.266, +652
CaHg7 (I4/mmm) -0.245, +657
CaEuHg14 (P4/mmm) -0.264, +663
CsCl4 (P21/c) -0.866, +664
Hg7Pb5 (Pmm2) 0.009, +671
SrHg6 (Pnma) -0.324, +704
PbCl5 (Pm) -0.406, +711
Hg6Pb5 (P-1) 0.004, +713
Hg5Pb4 (I4/mmm) 0.019, +715
CsCl5 (Cm) -0.726, +726
EuHg6 (Pnma) -0.337, +730
CaHg6 (Pnma) -0.266, +744
CsHg3 (P63/mmc) -0.210, +748
CaHg6 (R-3m) -0.258, +752
Sr2Hg13 (R-3m) -0.206, +763
Hg2Cl13 (P-1) -0.173, +768
Ca2Hg13 (R-3m) -0.184, +769
HgPb (P-3m1) 0.012, +777
SrCl6 (Fddd) -1.019, +796
CsHg3 (I4/mmm) -0.154, +804
Cs3Hg8 (Immm) -0.228, +804
SrHg5 (C2/m) -0.364, +811
CsHg3 (Pm-3m) -0.141, +817
CaHg5 (P6/mmm) -0.328, +826
Cs2HgCl (Cmcm) -1.171, +828
Hg5Pb6 (P-1) 0.010, +831
Cs2Hg5 (C2/m) -0.235, +838
EuHg5 (C2/m) -0.382, +839
Hg4Pb5 (I4/mmm) 0.013, +846
Hg3Pb4 (Cm) 0.010, +863
EuHg5 (Cmmm) -0.357, +864
SrHg5 (Pnma) -0.294, +881
Sr7Hg31 (P-6m2) -0.389, +895
Eu2Cl3 (C2/m) -2.349, +927
Eu7Hg31 (P-6m2) -0.407, +927
Hg3Pb5 (P4/mmm) 0.008, +928
Ca7Hg31 (P-6m2) -0.329, +931
Ca3Hg13 (Amm2) -0.346, +934
Sr3Hg13 (Amm2) -0.367, +937
Ca2Hg9Pb (P4/mmm) -0.300, +957
SrHg4 (P21/c) -0.422, +959
CsHg2 (Imma) -0.265, +964
SrHg5Pb2 (I4/mmm) -0.254, +973
HgPb2 (Immm) 0.006, +977
CaHg5Pb2 (I4/mmm) -0.232, +980
CsHg2 (P6/mmm) -0.243, +986
CaHg4 (I4/m) -0.363, +992
Sr14Hg51 (P-6) -0.460, +1017
SrHg4Pb (P6/mmm) -0.359, +1022
Cs3Hg6Pb (R-3m) -0.215, +1029
Sr3Hg11 (Immm) -0.440, +1030
Hg2Pb5 (I4/mmm) 0.002, +1032
CaHg4Pb (P6/mmm) -0.324, +1036
Hg3Pb8 (C2/m) 0.005, +1051
Cl2 (Cmce) 0.000, +1064
HgPb3 (P4/mmm) 0.002, +1076
HgPb3 (Pm-3m) 0.010, +1085
Ca2Hg7 (P-3m1) -0.401, +1089
Cs3Hg5 (Cmcm) -0.252, +1112
Hg2Pb7 (P-31m) 0.009, +1118
HgPb4 (R-3m) 0.005, +1141
Cl2 (P42/ncm) 0.080, +1144
Hg3Pb13 (Amm2) 0.015, +1166
HgPb5 (Cmmm) 0.006, +1183
Cs2Hg3Pb (Cm) -0.252, +1183
CaHg3 (P63/mmc) -0.470, +1189
CaHg3 (Cmcm) -0.469, +1189
SrHg3 (P63/mmc) -0.493, +1197
SrHg3 (Cmcm) -0.493, +1197
CsHg2Pb4 (Cmmm) -0.118, +1199
SrCaHg6 (P-6m2) -0.475, +1199
Cs2Hg3 (C2/m) -0.245, +1200
CaHg3 (Pmmn) -0.458, +1200
SrHg3 (Pmmn) -0.485, +1205
Cs2Hg3 (Cmce) -0.231, +1214
CaEuHg6 (P-6m2) -0.489, +1219
SrEuHg6 (P-6m2) -0.503, +1221
Hg2Pb13 (P-1) 0.003, +1221
Cs2Cl (Cmcm) -1.396, +1222
HgPb6 (R-3) 0.022, +1229
HgPb7 (Fm-3m) 0.007, +1236
EuHg3 (Cmcm) -0.517, +1241
EuHg3 (P63/mmc) -0.517, +1241
EuHg3 (Pmmn) -0.514, +1244
SrHg3 (P4/mbm) -0.445, +1246
HgPb8 (I4/mmm) 0.002, +1249
CsSrHg4 (P6/mmm) -0.420, +1296
Cs3Hg4 (Immm) -0.233, +1306
HgPb15 (Cmmm) 0.003, +1309
Ca3Hg8 (C2/m) -0.467, +1329
Sr3Hg8 (C2/m) -0.496, +1334
Pb (Fm-3m) 0.000, +1384
Ca2Hg5 (C2/m) -0.489, +1385
Pb (P63/mmc) 0.005, +1388
Sr2Hg5 (C2/m) -0.520, +1391
Pb (P63/mmc) 0.009, +1392
Ca3Hg7 (C2/m) -0.468, +1493
CsPb12 (I4/mmm) -0.034, +1505
Ca4Hg9 (P-43m) -0.476, +1531
SrHg2Pb (Fm-3m) -0.468, +1532
Cs2Pb17 (R-3m) -0.057, +1538
Cs8Hg6Cl (R-3) -0.398, +1542
CsHg (P-1) -0.223, +1547
CsHg (Cmcm) -0.223, +1547
SrHg2Pb2 (C2/m) -0.324, +1553
CaHg2Pb (Fm-3m) -0.403, +1565
EuHg2Pb (Fm-3m) -0.494, +1573
CsHg (Cmcm) -0.194, +1576
CsHg (Pm-3m) -0.188, +1582
CaHg2 (P6/mmm) -0.567, +1595
CaHg2 (Imma) -0.567, +1595
SrHg2 (Imma) -0.596, +1609
SrHg2 (P6/mmm) -0.592, +1612
Cs5Pb24 (I-43m) -0.105, +1626
CaHg2 (I4/mmm) -0.526, +1637
CaHg2 (C2/m) -0.526, +1637
CsPb4 (I4/mmm) -0.149, +1637
Cs3Pb11 (Immm) -0.148, +1667
SrHg2 (I4/mmm) -0.533, +1672
EuHg2 (P6/mmm) -0.622, +1673
CsPb4 (Fm-3) -0.091, +1695
CsPb3 (P63/mmc) -0.171, +1716
Cs3HgPb4 (Pmmn) -0.265, +1718
CsPb3 (P-1) -0.167, +1720
Cs4Pb9 (P21/c) -0.235, +1767
Cs6Hg5 (C2/m) -0.134, +1784
Cs5Hg4 (C2/m) -0.162, +1789
Cs2HgPb (Cmcm) -0.285, +1794
SrPb8 (I4/mmm) -0.132, +1800
CaPb8 (I4/mmm) -0.111, +1807
SrPb7 (Fm-3m) -0.189, +1812
CaPb7 (Fm-3m) -0.166, +1819
CsPb2 (P63/mmc) -0.234, +1820
Cs4Hg3 (R-3m) -0.153, +1849
Ca3Hg5 (Cmcm) -0.549, +1865
Cs2Pb3 (C2/c) -0.268, +1920
Sr3Hg5 (Fdd2) -0.530, +1932
EuCl (R-3m) -1.890, +1939
SrPb5 (P6/mmm) -0.233, +1974
CaPb5 (Cmmm) -0.202, +1984
Ca2Hg3 (Cmcm) -0.560, +2006
SrHgPb (P63mc) -0.583, +2035
Sr2Hg3 (Cmcm) -0.574, +2042
CsPb (I41/acd) -0.343, +2046
SrHgPb (C2/m) -0.554, +2063
SrPb4 (Cmcm) -0.306, +2066
CaHgPb (P63mc) -0.504, +2071
SrHgPb (P63/mmc) -0.533, +2085
EuHgPb (P63mc) -0.605, +2103
CaHgPb (C2/m) -0.468, +2107
CaHgPb (P-62m) -0.466, +2109
Cs10SrPb12 (I-43m) -0.357, +2115
Cs10CaPb12 (I-43m) -0.344, +2123
EuHgPb (C2/m) -0.573, +2135
CaHgPb (P63/mmc) -0.428, +2147
EuHgPb (P63/mmc) -0.543, +2165
Cs2Hg (C2/m) -0.118, +2194
Cs4CaPb6 (P63/mmc) -0.358, +2194
SrPb3 (P4mm) -0.415, +2203
SrPb3 (Pm-3m) -0.413, +2206
Sr4CaPb15 (P4/mmm) -0.402, +2211
Sr3CaPb12 (P4/mmm) -0.399, +2212
SrPb3 (R-3m) -0.407, +2212
Sr2CaPb9 (P4/mmm) -0.395, +2214
Sr2EuPb9 (P4/mmm) -0.425, +2216
SrCaPb6 (P4/mmm) -0.386, +2217
SrEuPb6 (P4/mmm) -0.432, +2221
SrCa2Pb9 (P4/mmm) -0.376, +2221
SrCa4Pb15 (P4/mmm) -0.369, +2224
SrEu2Pb9 (P4/mmm) -0.438, +2226
SrEuPb6 (P3m1) -0.426, +2226
CaPb3 (Pm-3m) -0.358, +2228
CaPb3 (P4/mmm) -0.358, +2228
Ca4EuPb15 (P4/mmm) -0.376, +2231
Ca3EuPb12 (P4/mmm) -0.380, +2231
Ca2EuPb9 (P4/mmm) -0.388, +2232
CaEuPb6 (P4/mmm) -0.403, +2234
EuPb3 (Pm-3m) -0.451, +2235
CaPb3 (R-3m) -0.335, +2251
EuPb3 (R-3m) -0.429, +2257
Cs5Cl (C2/c) -0.667, +2339
Ca3Pb7 (C2/m) -0.387, +2441
CaHg (Pm-3m) -0.622, +2549
SrPb2 (Pnma) -0.476, +2554
SrCa4Hg5 (P4/mmm) -0.614, +2569
SrCa5Hg6 (Cmmm) -0.612, +2569
Ca5EuHg6 (Cmmm) -0.628, +2576
CaPb2 (C2/m) -0.405, +2583
Ca4EuHg5 (P4/mmm) -0.627, +2583
SrPb2 (P-3m1) -0.443, +2587
CaHg (Cmcm) -0.583, +2587
SrCaHg2 (Fm-3m) -0.602, +2601
Sr2CaHg3 (P4/mmm) -0.604, +2609

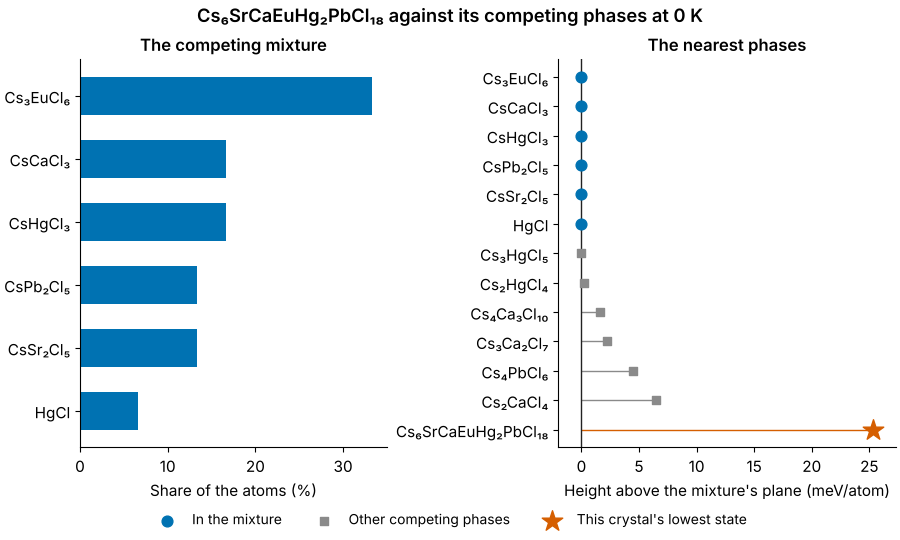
At 0 K the lowest state of Cs6SrCaEuHg2PbCl18 lies 25.3 meV/atom above the lowest mixture of the competing phases that were tried, which by shares of the atoms is 33% Cs3EuCl6, 17% CsCaCl3, 17% CsHgCl3, 13% CsPb2Cl5, 13% CsSr2Cl5 and 6.7% HgCl. On the right, the lowest form of each nearby phase is set against a plane through the mixture's energies. With fewer phases than elements that plane isn't unique, so the other phases' heights depend on its choice.

## The polymorphs against temperature

A polymorph is one ordered structure, or one framework with all its orderings, and states of nearly the same structure count as one. Its free energy is its static energy, with the free energy of its own orderings if it has any, plus harmonic vibrations, which for a framework are interpolated between those of up to three orderings. The symmetry copies of a framework's lowest ordering don't count as entropy in it. Polymorphs don't mix: at each temperature the crystal takes the one of lowest free energy. The harmonic estimate flatters floppy frameworks, above all when hot, and knows nothing of melting. Orderings are worked out for only a few frameworks at most, so any other polymorph has no entropy of mixing, and its free energy is an upper bound.

The polymorphs in order of free energy at 300 K, with the space group (at a tolerance of its own, so it can differ from the other tables') and the volume in Å³/atom of the lowest state, and the energy in meV per atom above the products: static, and then the free energy at 100, 300, 600 and 900 K:
F2, P1, 32.23: +25.9; +22.8, +16.3, +8.6, +30.1 (orderings of one framework)
F1, P4bm, 31.56: +25.3; +22.6, +17.2, +7.0, +24.8 (orderings of one framework)
F3, P1, 32.09: +27.5; +24.6, +18.0, +9.9, +31.1 (orderings of one framework)
F4, P1, 31.84: +26.5; +23.6, +18.2, +8.6, +27.1 (orderings of one framework)
S1452, P1, 32.36: +31.6; +28.9, +24.4, +20.0, +45.2
S1425, P1, 32.09: +31.5; +29.5, +26.7, +24.7, +52.3
S2009, P1, 31.17: +34.2; +31.6, +27.2, +22.9, +48.2 (its lowest state is S1991; vibrations borrowed from the most alike state)
S1809, P1, 32.00: +33.3; +31.0, +27.2, +23.9, +50.3
S2036, P1, 32.53: +34.5; +31.9, +27.3, +22.7, +47.8
S508, P1, 31.60: +28.6; +28.3, +28.0, +30.0, +61.7
S2063, P1, 32.19: +34.5; +32.3, +28.1, +24.1, +49.7 (its lowest state is S2034; vibrations borrowed from the most alike state)
S2133, P1, 32.20: +35.2; +32.6, +28.5, +24.5, +50.2 (vibrations borrowed from the most alike state)
S1995, P1, 32.13: +34.2; +32.4, +29.2, +26.8, +54.1
S1289, P1, 31.63: +31.0; +30.6, +30.0, +31.7, +63.0
S2406, P1, 31.43: +39.3; +38.3, +36.6, +36.5, +66.1

Would Cs6SrCaEuHg2PbCl18 split into other compounds? At each temperature in K, its lowest polymorph, that polymorph's free energy in meV per atom above the products', so that it splits where this is positive, and the reaction:
0 (static): S1, +25.3; 2 Cs6SrCaEuHg2PbCl18 → 2 Cs3EuCl6 + 2 HgCl + 2 CsHgCl3 + CsPb2Cl5 + 2 CsCaCl3 + CsSr2Cl5
100: F1, +22.6; 2 Cs6SrCaEuHg2PbCl18 → 2 Cs3EuCl6 + 2 HgCl + 2 CsHgCl3 + 2 CsCaCl3 + CsPb2Cl5 + CsSr2Cl5
200: F2, +19.6; 2 Cs6SrCaEuHg2PbCl18 → 2 Cs3EuCl6 + 2 HgCl + 2 CsHgCl3 + 2 CsCaCl3 + CsPb2Cl5 + CsSr2Cl5
300: F2, +16.3; 2 Cs6SrCaEuHg2PbCl18 → 2 Cs3EuCl6 + 2 HgCl + 2 CsHgCl3 + 2 CsCaCl3 + CsPb2Cl5 + CsSr2Cl5
450: F2, +12.0; Cs6SrCaEuHg2PbCl18 → Cs3EuCl6 + HgCl + SrCl2 + CsHgCl3 + CsCaCl3 + CsPbCl3
600: F1, +7.0; 2 Cs6SrCaEuHg2PbCl18 → 2 HgCl + SrCl2 + 2 CsHgCl3 + 2 CsCaCl3 + CsSrCl3 + 2 Cs2EuCl5 + Cs3Pb2Cl7
750: F1, +14.6; 2 Cs6SrCaEuHg2PbCl18 → Cs3EuCl6 + 2 CsCaCl3 + 2 CsSrCl3 + Cs2EuCl5 + Cs3Pb2Cl7 + 3 HgCl2 (gas) + Hg (gas)
900: F1, +24.8; 2 Cs6SrCaEuHg2PbCl18 → Cs3EuCl6 + 2 CsCaCl3 + 2 CsSrCl3 + Cs2EuCl5 + Cs3Pb2Cl7 + 3 HgCl2 (gas) + Hg (gas)

In this potential, at 100, 200 and 300 K Cs6SrCaEuHg2PbCl18 is unstable, and would split into Cs3EuCl6, CsCaCl3, CsHgCl3, CsPb2Cl5, CsSr2Cl5 and HgCl; at 450 K it is unstable, and would split into Cs3EuCl6, CsCaCl3, CsHgCl3, CsPbCl3, HgCl and SrCl2; at 600 K it is unstable, and would split into Cs2EuCl5, Cs3Pb2Cl7, CsCaCl3, CsHgCl3, CsSrCl3, HgCl and SrCl2; at 750 and 900 K it is unstable, and would split into Cs2EuCl5, Cs3EuCl6, Cs3Pb2Cl7, CsCaCl3, CsSrCl3, Hg gas and HgCl2 gas. The products are the lowest mixture of the competing phases at each temperature, as ordered harmonic solids or ideal gases at 1 bar. There are no liquids, so a temperature at which a gas appears is rough. They form no solid solutions, which flatters a hot crystal. Nothing here says how fast it would split. Among the products at 0 K, Cs3EuCl6 and CsSr2Cl5 came from a known structure with an element swapped. CsHgCl3 and CsPb2Cl5 had over 1% of imaginary modes in a small supercell, which were counted as real, so the products' free energy is rough.

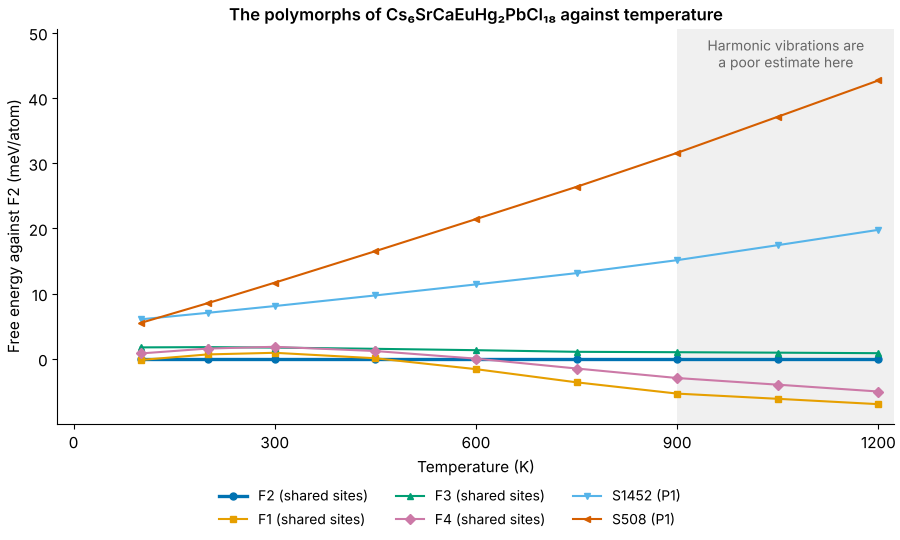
The free energies of the 6 polymorphs that come nearest to the lowest at some temperature up to 900 K, each with harmonic vibrations and any orderings of its own. The lowest is F1 at 100 K, F2 from 200 to 450 K and F1 from 600 to 900 K. The next is F1 at 300 K, 0.9 meV/atom higher, and F4 at 900 K, 2.4 meV/atom higher.

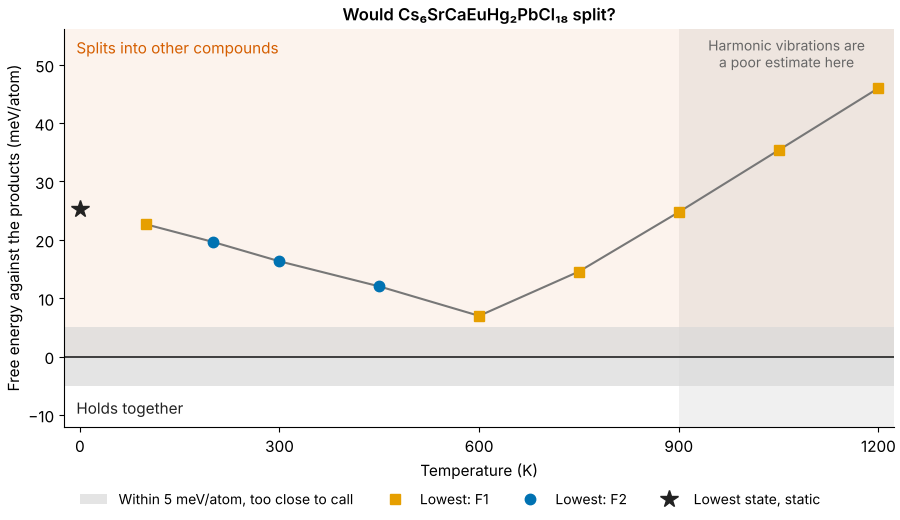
The free energy of the lowest polymorph against the lowest products at each temperature, in the learned potential with harmonic vibrations on both sides. It lies at +16.3 meV/atom at 300 K and +24.8 at 900 K. The products are Cs3EuCl6, CsCaCl3, CsHgCl3, CsPb2Cl5, CsSr2Cl5 and HgCl at 300 K, and Cs2EuCl5, Cs3EuCl6, Cs3Pb2Cl7, CsCaCl3, CsSrCl3, Hg gas and HgCl2 gas at 900 K. By 1200 K they are Cs3EuCl6, Cs3Pb2Cl7, CsCaCl3, CsEuCl3, CsSrCl3, Hg gas and HgCl2 gas. They form no solid solutions, and nothing is allowed to melt.
